# Powder patterns and thermal motion: TiBe2Se3O10, polymorph S1

DFT here is VASP in r²SCAN+rVV10.

The nominal charges in TiBe2Se3O10 are Ti +4, Be +2, Se +4 and O -2.

The phonons here are calculated in the learned interatomic potential that was used for the structure search.

A powder pattern is how a laboratory would recognise the phase. The lines' places follow from the cell by Bragg's law, λ = 2d sin θ, and their strengths from the structure factor F = Σ f·exp(−2π² g·U·g)·exp(2πi g·r), summed over the atoms. Here g is the reciprocal vector of length 1/d, r an atom's place, U its tensor of mean square displacements, and f its scattering strength. For X-rays f starts at the atomic number and falls with sin θ/λ, and for neutrons it's a fixed length, which doesn't grow with the atomic number. Both come from standard tables for neutral, natural atoms. The wavelength is set to λ = 1.5406 Å (copper Kα₁) throughout.

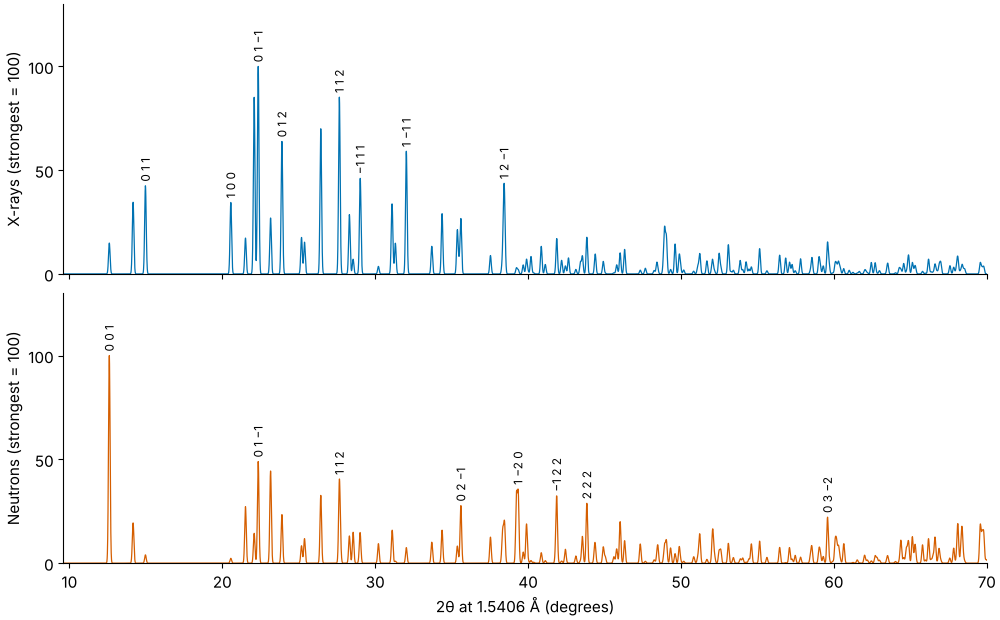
The calculated powder pattern of S1, for X-rays (top) and neutrons (bottom). Lines are given a full width of 0.12°, and some strong peaks are labelled, in the conventional cell of S1, by the reflection that adds the most at their top.

## Polymorph S1

DFT's static cell, in P1, has a = 4.513, b = 7.024 and c = 7.712 Å, with α = 65.7°, β = 78.4° and γ = 72.9°. The thermal strain comes from the learned potential's phonons in twelve strained cells. To first order it is the elastic compliance times Σ E·γ/V, where E is a mode's energy with its zero-point part, γ its Grüneisen tensor and V the volume. At 300 K that gives 0.50%, 0.58% and 0.39% along a, b and c. The cell then has a = 4.535, b = 7.064 and c = 7.742 Å, with α = 65.5°, β = 78.3° and γ = 72.9°, which is 1.3% larger in volume. The fractional coordinates are left as DFT's.

### Thermal motion

An atom of mass m has U = Σ E·e·e*/(m·ω²), averaged over the mesh's wave vectors and summed over the branches, where E is a mode's energy with its zero-point part and e the atom's part of its eigenvector. These come from the learned potential's harmonic phonons, on a mesh of 14×10×8. A finite mesh misses a little of the longest waves' motion. At 300 K the distinct sites have the following, in Å², with B = 8π²U for the mean.

| Element and Wyckoff letter | x | y | z | Least U | Middle | Greatest | Mean U | B |
| --- | --- | --- | --- | --- | --- | --- | --- | --- |
| Be a | 0.8252 | 0.7076 | 0.6193 | 0.0069 | 0.0071 | 0.0121 | 0.0087 | 0.69 |
| Be a | 0.7821 | 0.1446 | 0.5838 | 0.0064 | 0.0082 | 0.0103 | 0.0083 | 0.66 |
| O a | 0.4805 | 0.9871 | 0.9634 | 0.0078 | 0.0093 | 0.0121 | 0.0097 | 0.77 |
| O a | 0.0218 | 0.1083 | 0.7404 | 0.0060 | 0.0079 | 0.0125 | 0.0088 | 0.69 |
| O a | 0.5130 | 0.3353 | 0.6365 | 0.0061 | 0.0077 | 0.0089 | 0.0076 | 0.60 |
| O a | 0.7518 | 0.6792 | 0.4348 | 0.0067 | 0.0098 | 0.0133 | 0.0099 | 0.78 |
| O a | 0.6184 | 0.9416 | 0.6379 | 0.0052 | 0.0070 | 0.0123 | 0.0082 | 0.64 |
| O a | 0.8743 | 0.1009 | 0.1150 | 0.0085 | 0.0095 | 0.0150 | 0.0110 | 0.87 |
| O a | 0.9013 | 0.2531 | 0.3662 | 0.0058 | 0.0126 | 0.0210 | 0.0132 | 1.04 |
| O a | 0.7492 | 0.5170 | 0.8113 | 0.0064 | 0.0106 | 0.0122 | 0.0097 | 0.77 |
| O a | 0.1806 | 0.7261 | 0.5783 | 0.0062 | 0.0086 | 0.0162 | 0.0103 | 0.81 |
| O a | 0.2697 | 0.3472 | 0.0496 | 0.0064 | 0.0101 | 0.0144 | 0.0103 | 0.81 |
| Ti a | 0.6509 | 0.2753 | 0.8977 | 0.0055 | 0.0059 | 0.0079 | 0.0064 | 0.51 |
| Se a | 0.4385 | 0.5910 | 0.4492 | 0.0067 | 0.0073 | 0.0075 | 0.0072 | 0.57 |
| Se a | 0.1438 | 0.1312 | 0.2248 | 0.0056 | 0.0073 | 0.0098 | 0.0076 | 0.60 |
| Se a | 0.3350 | 0.8969 | 0.8378 | 0.0054 | 0.0058 | 0.0090 | 0.0067 | 0.53 |

| T (K) | Mean U of Be | Mean U of O | Mean U of Ti | Mean U of Se |
| --- | --- | --- | --- | --- |
| 0 | 0.0037 | 0.0034 | 0.0016 | 0.0015 |
| 100 | 0.0047 | 0.0047 | 0.0027 | 0.0028 |
| 200 | 0.0065 | 0.0071 | 0.0045 | 0.0049 |
| 300 | 0.0085 | 0.0099 | 0.0064 | 0.0072 |
| 400 | 0.0106 | 0.0127 | 0.0084 | 0.0094 |
| 600 | 0.0151 | 0.0186 | 0.0125 | 0.0141 |
| 900 | 0.0221 | 0.0276 | 0.0186 | 0.0210 |

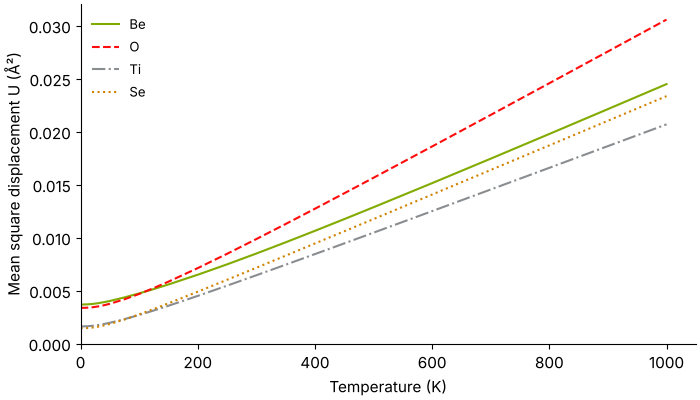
The harmonic mean square displacement along one direction in S1, averaged over directions and over each element's atoms. What remains at 0 K is zero-point motion.

### The strongest X-ray line, worked through

For 0 1 −1, d = 3.9747 Å, so 2θ = 22.35° and sin θ/λ = 0.1258 per Å. Each element's sum is over its atoms in the calculated cell of 16, and holds their phases and thermal factors.

| Element | f (electrons) | Sum, real part | Imaginary part |
| --- | --- | --- | --- |
| Be | 2.73 | −0.078 | 0.151 |
| O | 6.86 | 1.462 | 1.899 |
| Ti | 18.47 | −0.712 | 0.690 |
| Se | 30.30 | 2.371 | 0.580 |

Adding f times each sum gives |F| = 81.3 electrons. The line's strength is |F|² times the number of equivalent reflections, 2, times the Lorentz and polarisation factor (1 + cos²2θ)/(sin²θ·cos θ) = 50.4. Neutrons have the same form without the factor 1 + cos²2θ.

### Lines

From 2θ = 3.1° to 70°, 176 distinct reflections reach 1% of the strongest for X-rays or for neutrons. These are the 150 strongest. Reflections that overlap are listed apart.

| h k l | d (Å) | 2θ (°) | Equivalents | X-ray F (electrons) | X-ray strength (strongest = 100) | Neutron F (fm) | Neutron strength (strongest = 100) |
| --- | --- | --- | --- | --- | --- | --- | --- |
| 0 0 1 | 7.0139 | 12.61 | 2 | 17.4 | 14.9 | 26.6 | 100.0 |
| 0 1 0 | 6.2467 | 14.17 | 2 | 29.9 | 34.5 | 13.1 | 19.4 |
| 0 1 1 | 5.9119 | 14.97 | 2 | 35.1 | 42.5 | 6.3 | 4.0 |
| 1 0 0 | 4.3169 | 20.56 | 2 | 43.8 | 34.5 | 6.6 | 2.3 |
| 1 1 1 | 4.1266 | 21.52 | 2 | 32.5 | 17.3 | 23.4 | 27.2 |
| 1 1 0 | 4.0216 | 22.09 | 2 | 74.1 | 85.1 | 17.5 | 14.4 |
| 0 1 −1 | 3.9747 | 22.35 | 2 | 81.3 | 100.0 | 32.6 | 48.9 |
| 1 0 1 | 3.8378 | 23.16 | 2 | 43.8 | 27.0 | 32.1 | 44.4 |
| 0 1 2 | 3.7203 | 23.90 | 2 | 69.7 | 63.8 | 24.0 | 23.4 |
| 1 0 −1 | 3.5338 | 25.18 | 2 | 38.6 | 17.6 | 15.1 | 8.4 |
| 0 0 2 | 3.5070 | 25.38 | 2 | 36.3 | 15.3 | 18.1 | 11.8 |
| 0 2 1 | 3.3681 | 26.44 | 2 | 81.1 | 70.0 | 31.3 | 32.6 |
| 1 1 2 | 3.2229 | 27.66 | 2 | 93.7 | 84.8 | 35.0 | 37.5 |
| 1 −1 0 | 3.2151 | 27.72 | 2 | 9.7 | 0.9 | 15.4 | 7.2 |
| 1 2 1 | 3.1497 | 28.31 | 2 | 55.8 | 28.6 | 21.2 | 13.1 |
| 0 2 0 | 3.1234 | 28.56 | 2 | 28.0 | 7.1 | 22.7 | 14.9 |
| 1 1 −1 | 3.0774 | 28.99 | 2 | 19.4 | 3.3 | 14.2 | 5.7 |
| −1 1 1 | 3.0741 | 29.02 | 2 | 70.5 | 43.3 | 18.7 | 9.8 |
| 0 2 2 | 2.9560 | 30.21 | 2 | 21.3 | 3.6 | 19.0 | 9.4 |
| 1 2 2 | 2.8747 | 31.09 | 2 | 47.4 | 16.9 | 11.8 | 3.4 |
| 1 2 0 | 2.8718 | 31.12 | 2 | 49.7 | 18.5 | 23.0 | 13.0 |
| 1 0 2 | 2.8538 | 31.32 | 2 | 44.7 | 14.8 | 6.2 | 0.9 |
| 1 −1 1 | 2.7916 | 32.04 | 2 | 91.5 | 59.1 | 18.0 | 7.5 |
| 0 1 −2 | 2.6573 | 33.70 | 2 | 45.9 | 13.3 | 21.9 | 10.1 |
| 1 0 −2 | 2.6069 | 34.37 | 2 | 69.2 | 29.0 | 27.9 | 15.9 |
| −1 1 2 | 2.5355 | 35.37 | 2 | 60.7 | 21.0 | 20.6 | 8.2 |
| 0 1 3 | 2.5274 | 35.49 | 2 | 29.3 | 4.8 | 7.0 | 0.9 |
| 0 2 −1 | 2.5196 | 35.60 | 2 | 68.5 | 26.3 | 38.1 | 27.6 |
| 1 1 3 | 2.3941 | 37.54 | 2 | 42.2 | 8.9 | 26.9 | 12.5 |
| 0 2 3 | 2.3479 | 38.30 | 2 | 26.8 | 3.4 | 17.7 | 5.2 |
| 1 2 3 | 2.3449 | 38.36 | 2 | 25.8 | 3.2 | 27.0 | 12.1 |
| 1 2 −1 | 2.3417 | 38.41 | 2 | 74.8 | 26.6 | 4.3 | 0.3 |
| −1 2 1 | 2.3388 | 38.46 | 2 | 52.0 | 12.8 | 33.3 | 18.4 |
| 0 0 3 | 2.3380 | 38.47 | 2 | 46.6 | 10.3 | 2.5 | 0.1 |
| 1 1 −2 | 2.2941 | 39.24 | 2 | 25.2 | 2.9 | 44.6 | 31.8 |
| 1 −2 0 | 2.2877 | 39.35 | 2 | 20.9 | 2.0 | 45.2 | 32.5 |
| 1 3 1 | 2.2696 | 39.68 | 2 | 31.4 | 4.3 | 18.5 | 5.3 |
| 2 1 1 | 2.2579 | 39.90 | 2 | 39.6 | 6.8 | 34.6 | 18.6 |
| 0 3 1 | 2.2420 | 40.19 | 2 | 44.2 | 8.4 | 9.1 | 1.3 |
| 2 1 0 | 2.2067 | 40.86 | 2 | 56.7 | 13.3 | 18.4 | 5.0 |
| 0 3 2 | 2.1932 | 41.12 | 2 | 33.5 | 4.6 | 9.0 | 1.2 |
| 2 0 0 | 2.1585 | 41.82 | 2 | 10.0 | 0.4 | 21.6 | 6.6 |
| −1 2 2 | 2.1556 | 41.87 | 2 | 65.5 | 16.8 | 44.9 | 28.7 |
| 1 0 3 | 2.1401 | 42.19 | 2 | 41.3 | 6.6 | 8.5 | 1.0 |
| 2 2 1 | 2.1283 | 42.44 | 2 | 31.9 | 3.9 | 21.9 | 6.7 |
| 2 0 1 | 2.1186 | 42.64 | 2 | 45.3 | 7.7 | 2.2 | 0.1 |
| 2 1 2 | 2.0961 | 43.12 | 2 | 24.4 | 2.2 | 16.0 | 3.4 |
| 0 3 0 | 2.0822 | 43.42 | 2 | 39.3 | 5.6 | 8.7 | 1.0 |
| 1 3 0 | 2.0765 | 43.55 | 2 | 48.8 | 8.5 | 31.1 | 12.9 |
| 2 2 2 | 2.0633 | 43.84 | 2 | 70.7 | 17.7 | 46.9 | 28.8 |
| 1 −2 1 | 2.0412 | 44.34 | 2 | 10.6 | 0.4 | 18.5 | 4.4 |
| 1 3 3 | 2.0390 | 44.39 | 2 | 52.2 | 9.4 | 23.0 | 6.8 |
| −1 1 3 | 2.0165 | 44.92 | 2 | 42.5 | 6.0 | 24.8 | 7.7 |
| 2 2 0 | 2.0108 | 45.05 | 2 | 6.2 | 0.1 | 13.1 | 2.2 |
| 0 2 −2 | 1.9874 | 45.61 | 2 | 13.0 | 0.5 | 15.9 | 3.1 |
| 1 0 −3 | 1.9808 | 45.77 | 2 | 17.9 | 1.0 | 13.5 | 2.2 |
| 2 1 −1 | 1.9795 | 45.80 | 2 | 33.0 | 3.5 | 20.2 | 4.9 |
| 0 3 3 | 1.9706 | 46.02 | 2 | 56.6 | 10.2 | 40.7 | 20.0 |
| 0 1 −3 | 1.9589 | 46.31 | 2 | 61.5 | 11.8 | 30.1 | 10.8 |
| 2 0 2 | 1.9189 | 47.34 | 2 | 24.8 | 1.8 | 28.3 | 9.2 |
| 2 −1 0 | 1.9063 | 47.67 | 2 | 30.7 | 2.8 | 8.9 | 0.9 |
| 1 2 4 | 1.8785 | 48.42 | 2 | 41.9 | 5.0 | 14.5 | 2.3 |
| 1 2 −2 | 1.8761 | 48.48 | 2 | 23.3 | 1.5 | 26.5 | 7.8 |
| −1 2 3 | 1.8626 | 48.86 | 2 | 42.7 | 5.0 | 10.0 | 1.1 |
| 0 2 4 | 1.8602 | 48.93 | 2 | 81.4 | 18.3 | 26.7 | 7.7 |
| 2 2 3 | 1.8580 | 48.99 | 2 | 34.7 | 3.3 | 11.2 | 1.4 |
| −2 1 1 | 1.8558 | 49.05 | 2 | 76.0 | 15.8 | 30.4 | 10.0 |
| 1 1 4 | 1.8464 | 49.32 | 2 | 15.8 | 0.7 | 22.8 | 5.6 |
| 2 3 1 | 1.8360 | 49.61 | 2 | 73.5 | 14.4 | 20.8 | 4.6 |
| 2 1 3 | 1.8266 | 49.89 | 2 | 57.7 | 8.8 | 27.1 | 7.7 |
| 2 −1 1 | 1.8237 | 49.97 | 2 | 33.8 | 3.0 | 10.2 | 1.1 |
| 1 3 −1 | 1.7950 | 50.83 | 2 | 22.8 | 1.3 | 16.5 | 2.8 |
| 1 −1 3 | 1.7862 | 51.10 | 2 | 36.9 | 3.4 | 15.5 | 2.4 |
| 2 2 −1 | 1.7831 | 51.19 | 2 | 32.1 | 2.6 | 23.6 | 5.6 |
| 1 1 −3 | 1.7815 | 51.24 | 2 | 56.9 | 8.0 | 31.5 | 10.0 |
| 2 0 −2 | 1.7669 | 51.69 | 2 | 50.9 | 6.3 | 13.6 | 1.8 |
| 1 4 2 | 1.7562 | 52.03 | 2 | 38.9 | 3.6 | 16.8 | 2.8 |
| 1 3 4 | 1.7550 | 52.07 | 2 | 37.5 | 3.4 | 35.0 | 12.0 |
| 0 0 4 | 1.7535 | 52.12 | 2 | 22.9 | 1.3 | 18.6 | 3.4 |
| −1 3 2 | 1.7511 | 52.19 | 2 | 22.1 | 1.2 | 17.8 | 3.1 |
| 1 −2 2 | 1.7419 | 52.49 | 2 | 64.1 | 9.7 | 24.1 | 5.6 |
| 2 3 3 | 1.7385 | 52.60 | 2 | 36.9 | 3.2 | 25.1 | 6.1 |
| 1 −3 0 | 1.7234 | 53.10 | 2 | 78.5 | 14.1 | 31.7 | 9.5 |
| 2 3 0 | 1.7136 | 53.42 | 2 | 28.0 | 1.8 | 16.9 | 2.7 |
| 2 1 −2 | 1.7008 | 53.86 | 2 | 48.8 | 5.3 | 11.1 | 1.1 |
| 0 3 4 | 1.6957 | 54.03 | 2 | 30.9 | 2.1 | 16.4 | 2.5 |
| 1 4 3 | 1.6893 | 54.26 | 2 | 51.8 | 5.8 | 7.1 | 0.5 |
| 0 4 2 | 1.6841 | 54.44 | 2 | 33.0 | 2.3 | 15.0 | 2.0 |
| 1 0 4 | 1.6795 | 54.60 | 2 | 39.6 | 3.4 | 32.0 | 9.3 |
| 0 4 1 | 1.6644 | 55.14 | 2 | 23.1 | 1.1 | 17.0 | 2.6 |
| 2 0 3 | 1.6643 | 55.14 | 2 | 72.6 | 11.1 | 30.0 | 8.0 |
| 2 −1 2 | 1.6511 | 55.62 | 2 | 27.1 | 1.5 | 17.7 | 2.8 |
| −1 1 4 | 1.6287 | 56.45 | 2 | 67.4 | 9.0 | 29.7 | 7.6 |
| −1 3 3 | 1.6184 | 56.85 | 2 | 62.5 | 7.7 | 5.4 | 0.3 |
| −2 2 1 | 1.6121 | 57.09 | 2 | 40.0 | 3.1 | 24.2 | 4.9 |
| 2 −2 0 | 1.6075 | 57.26 | 2 | 48.5 | 4.5 | 15.2 | 1.9 |
| 0 2 −3 | 1.6023 | 57.47 | 2 | 28.5 | 1.6 | 21.2 | 3.8 |
| 1 4 0 | 1.5934 | 57.82 | 2 | 62.2 | 7.3 | 18.7 | 2.9 |
| −1 2 4 | 1.5773 | 58.47 | 2 | 28.9 | 1.5 | 19.9 | 3.2 |
| 1 −3 1 | 1.5754 | 58.55 | 2 | 10.5 | 0.2 | 23.5 | 4.5 |
| 2 4 2 | 1.5748 | 58.57 | 2 | 58.4 | 6.3 | 17.1 | 2.4 |
| 2 3 4 | 1.5638 | 59.02 | 2 | 64.4 | 7.5 | 28.0 | 6.3 |
| 0 4 0 | 1.5617 | 59.11 | 2 | 42.9 | 3.3 | 23.9 | 4.6 |
| 2 1 4 | 1.5570 | 59.30 | 2 | 46.6 | 3.9 | 20.1 | 3.2 |
| 0 3 −2 | 1.5504 | 59.58 | 2 | 91.1 | 14.6 | 52.5 | 21.8 |
| 1 4 4 | 1.5481 | 59.68 | 2 | 51.8 | 4.7 | 16.7 | 2.2 |
| 2 2 −2 | 1.5387 | 60.08 | 2 | 51.1 | 4.5 | 34.7 | 9.4 |
| 2 4 3 | 1.5370 | 60.15 | 2 | 33.8 | 2.0 | 19.5 | 3.0 |
| 2 4 1 | 1.5361 | 60.19 | 2 | 34.9 | 2.1 | 26.9 | 5.6 |
| 2 3 −1 | 1.5338 | 60.29 | 2 | 53.5 | 4.9 | 27.0 | 5.7 |
| 1 2 5 | 1.5329 | 60.33 | 2 | 23.5 | 0.9 | 18.1 | 2.6 |
| 1 2 −3 | 1.5312 | 60.41 | 2 | 40.6 | 2.8 | 15.4 | 1.8 |
| 1 3 −2 | 1.5259 | 60.64 | 2 | 38.8 | 2.6 | 29.0 | 6.5 |
| 2 −2 1 | 1.5253 | 60.66 | 2 | 4.1 | 0.0 | 20.3 | 3.2 |
| 0 1 5 | 1.4955 | 62.00 | 2 | 30.1 | 1.5 | 21.9 | 3.6 |
| 1 1 5 | 1.4860 | 62.45 | 2 | 59.0 | 5.5 | 12.1 | 1.1 |
| 3 2 2 | 1.4807 | 62.69 | 2 | 48.0 | 3.6 | 7.5 | 0.4 |
| 3 1 0 | 1.4806 | 62.70 | 2 | 33.7 | 1.8 | 20.6 | 3.1 |
| 0 4 4 | 1.4780 | 62.82 | 2 | 12.3 | 0.2 | 18.8 | 2.6 |
| 1 −1 4 | 1.4633 | 63.52 | 2 | 54.2 | 4.5 | 19.4 | 2.7 |
| 2 1 −3 | 1.4481 | 64.27 | 2 | 43.0 | 2.8 | 9.6 | 0.7 |
| −1 3 4 | 1.4461 | 64.37 | 2 | 34.7 | 1.8 | 35.6 | 9.0 |
| 0 3 5 | 1.4454 | 64.41 | 2 | 17.9 | 0.5 | 19.2 | 2.6 |
| 3 2 0 | 1.4423 | 64.56 | 2 | 50.4 | 3.7 | 17.7 | 2.2 |
| 3 0 0 | 1.4390 | 64.73 | 2 | 22.9 | 0.8 | 29.6 | 6.2 |
| 2 4 4 | 1.4373 | 64.81 | 2 | 36.1 | 1.9 | 23.6 | 3.9 |
| 3 0 1 | 1.4359 | 64.88 | 2 | 67.4 | 6.6 | 28.2 | 5.6 |
| 2 4 0 | 1.4359 | 64.89 | 2 | 35.0 | 1.8 | 22.5 | 3.5 |
| −1 4 2 | 1.4311 | 65.13 | 2 | 61.4 | 5.5 | 42.7 | 12.7 |
| −1 4 1 | 1.4277 | 65.30 | 2 | 43.4 | 2.7 | 32.2 | 7.2 |
| 2 0 4 | 1.4269 | 65.35 | 2 | 32.1 | 1.5 | 18.3 | 2.3 |
| 3 3 2 | 1.4182 | 65.80 | 2 | 29.9 | 1.3 | 35.9 | 8.8 |
| −2 2 3 | 1.4108 | 66.19 | 2 | 65.1 | 5.9 | 40.7 | 11.2 |
| 3 3 1 | 1.4051 | 66.49 | 2 | 23.8 | 0.8 | 22.7 | 3.5 |
| 0 0 5 | 1.4028 | 66.61 | 2 | 58.7 | 4.8 | 42.9 | 12.4 |
| 1 5 3 | 1.3981 | 66.86 | 2 | 34.7 | 1.7 | 28.7 | 5.5 |
| 3 1 −1 | 1.3974 | 66.91 | 2 | 47.6 | 3.1 | 17.3 | 2.0 |
| 2 −2 2 | 1.3958 | 66.99 | 2 | 60.3 | 5.0 | 13.0 | 1.1 |
| 2 2 5 | 1.3852 | 67.57 | 2 | 34.3 | 1.6 | 18.2 | 2.2 |
| 3 0 −1 | 1.3847 | 67.60 | 2 | 43.6 | 2.5 | 6.8 | 0.3 |
| 1 4 5 | 1.3805 | 67.83 | 2 | 49.3 | 3.2 | 33.2 | 7.2 |
| 2 3 5 | 1.3766 | 68.05 | 2 | 44.2 | 2.6 | 22.2 | 3.2 |
| 3 0 2 | 1.3766 | 68.05 | 2 | 31.8 | 1.3 | 17.8 | 2.1 |
| 3 3 3 | 1.3755 | 68.11 | 2 | 68.5 | 6.2 | 49.7 | 16.1 |
| 1 0 5 | 1.3718 | 68.32 | 2 | 23.6 | 0.7 | 33.8 | 7.4 |
| 3 1 3 | 1.3706 | 68.39 | 2 | 55.6 | 4.0 | 45.7 | 13.6 |
| 0 5 2 | 1.3502 | 69.57 | 2 | 61.9 | 4.8 | 51.7 | 17.0 |
| 2 −3 0 | 1.3484 | 69.68 | 2 | 40.7 | 2.1 | 23.2 | 3.4 |
| 2 3 −2 | 1.3481 | 69.70 | 2 | 25.6 | 0.8 | 39.3 | 9.8 |
| −2 3 2 | 1.3464 | 69.80 | 2 | 52.5 | 3.5 | 46.6 | 13.7 |

## Limits

Texture, absorption, anomalous scattering and diffuse scattering are left out. No separate long-range electric term is added to the phonons, so the splitting of longitudinal from transverse optical modes is missing at Γ and rough near it.
